# Molecular dynamics: survival, melting and thermal motion: ThMn3Re2, polymorph F1 (part 2 of 2)

Calculated in a learned interatomic potential, except where DFT or a functional is named.

ThMn3Re2 is treated as an alloy, with no charges.

## Whether it survives

The framework stood for 25 ps at 300, 725, 1150, 1575 and 2000 K. Relaxed at 0 K, the last frame from 300, 725, 1150, 1575 and 2000 K returned to the starting structure. No element's own diffusion was resolved while the framework stood.

## Thermal motion

The atoms' paths were followed over the last 20 ps of each run.

The mean squared displacement of Mn, in Å²:

| Time (ps) | 300 K | 725 K | 1150 K | 1575 K | 2000 K |
| --- | --- | --- | --- | --- | --- |
| 0.05 | 0.025 | 0.057 | 0.097 | 0.128 | 0.172 |
| 0.10 | 0.036 | 0.084 | 0.150 | 0.210 | 0.297 |
| 0.15 | 0.028 | 0.068 | 0.122 | 0.178 | 0.265 |
| 0.20 | 0.023 | 0.058 | 0.107 | 0.152 | 0.228 |
| 0.31 | 0.033 | 0.073 | 0.129 | 0.169 | 0.236 |
| 0.51 | 0.029 | 0.061 | 0.115 | 0.154 | 0.228 |
| 0.82 | 0.026 | 0.064 | 0.112 | 0.154 | 0.227 |
| 1.27 | 0.029 | 0.065 | 0.120 | 0.160 | 0.233 |
| 1.99 | 0.027 | 0.065 | 0.114 | 0.156 | 0.227 |
| 3.01 | 0.028 | 0.060 | 0.111 | 0.162 | 0.241 |
| 3.98 | 0.028 | 0.063 | 0.118 | 0.160 | 0.232 |
| 5.00 | 0.030 | 0.064 | 0.114 | 0.151 | 0.237 |
| 6.02 | 0.027 | 0.061 | 0.116 | 0.163 | 0.237 |
| 6.99 | 0.027 | 0.064 | 0.113 | 0.165 | 0.232 |
| 8.01 | 0.026 | 0.059 | 0.112 | 0.156 | 0.236 |

The mean squared displacement of Re, in Å²:

| Time (ps) | 300 K | 725 K | 1150 K | 1575 K | 2000 K |
| --- | --- | --- | --- | --- | --- |
| 0.05 | 0.009 | 0.023 | 0.036 | 0.053 | 0.065 |
| 0.10 | 0.027 | 0.070 | 0.109 | 0.161 | 0.200 |
| 0.15 | 0.038 | 0.103 | 0.163 | 0.244 | 0.309 |
| 0.20 | 0.038 | 0.107 | 0.172 | 0.265 | 0.342 |
| 0.31 | 0.031 | 0.081 | 0.135 | 0.210 | 0.276 |
| 0.51 | 0.034 | 0.088 | 0.149 | 0.228 | 0.302 |
| 0.82 | 0.027 | 0.076 | 0.120 | 0.180 | 0.248 |
| 1.27 | 0.032 | 0.080 | 0.138 | 0.214 | 0.269 |
| 1.99 | 0.029 | 0.078 | 0.121 | 0.190 | 0.255 |
| 3.01 | 0.032 | 0.077 | 0.125 | 0.196 | 0.264 |
| 3.98 | 0.031 | 0.080 | 0.133 | 0.193 | 0.250 |
| 5.00 | 0.035 | 0.079 | 0.122 | 0.195 | 0.253 |
| 6.02 | 0.029 | 0.079 | 0.140 | 0.203 | 0.260 |
| 6.99 | 0.029 | 0.076 | 0.133 | 0.221 | 0.252 |
| 8.01 | 0.028 | 0.074 | 0.128 | 0.204 | 0.254 |

The mean squared displacement of Th, in Å²:

| Time (ps) | 300 K | 725 K | 1150 K | 1575 K | 2000 K |
| --- | --- | --- | --- | --- | --- |
| 0.05 | 0.007 | 0.021 | 0.030 | 0.046 | 0.056 |
| 0.10 | 0.025 | 0.072 | 0.104 | 0.157 | 0.191 |
| 0.15 | 0.045 | 0.127 | 0.185 | 0.282 | 0.343 |
| 0.20 | 0.059 | 0.166 | 0.244 | 0.379 | 0.458 |
| 0.31 | 0.065 | 0.178 | 0.270 | 0.439 | 0.524 |
| 0.51 | 0.052 | 0.140 | 0.200 | 0.350 | 0.430 |
| 0.82 | 0.036 | 0.097 | 0.157 | 0.256 | 0.334 |
| 1.27 | 0.051 | 0.140 | 0.211 | 0.349 | 0.407 |
| 1.99 | 0.044 | 0.129 | 0.174 | 0.297 | 0.360 |
| 3.01 | 0.048 | 0.126 | 0.186 | 0.284 | 0.377 |
| 3.98 | 0.043 | 0.121 | 0.186 | 0.264 | 0.362 |
| 5.00 | 0.053 | 0.122 | 0.165 | 0.288 | 0.365 |
| 6.02 | 0.041 | 0.132 | 0.189 | 0.333 | 0.358 |
| 6.99 | 0.047 | 0.118 | 0.192 | 0.320 | 0.367 |
| 8.01 | 0.042 | 0.110 | 0.195 | 0.310 | 0.377 |

U is the variance of an atom's position along one direction, for the atoms that kept to one site, with their mean position over each picosecond within 1 Å of it, and B = 8π²U is the thermal factor that diffraction would measure. Their errors are from the scatter among copies of one site, and from how far the run was off its temperature, and are doubled, since the copies don't move independently. The counts and the furthest move compare an atom's mean position in the last picosecond with that in the first, so they leave out vibration and fast turning. D is a sixth of the slope of the mean squared displacement, between a tenth and four tenths of the run. It is resolved if it's over three times its error, from resampling the atoms, and ten atoms went beyond 2 Å, or if it's over twice its error and five went beyond 6 Å. The element then diffuses if two went beyond 6 Å, and otherwise D is an upper limit. Short of that, it changes place if any atom went beyond 2 Å, and strays if over a quarter of its atoms didn't keep to one site. Otherwise it vibrates, off its site if half its atoms ended over 0.5 Å from any.

| T (K) | Element | Atoms | Kept one site | Median from a site (Å) | U (Å²) | B (Å²) | Over 2 Å | Over 6 Å | Furthest (Å) | D (cm²/s) | Verdict |
| --- | --- | --- | --- | --- | --- | --- | --- | --- | --- | --- | --- |
| 300 | Mn | 72 | 72 | 0.02 | 0.0045 ± 0.0001 | 0.35 ± 0.01 | 0 | 0 | 0.0 | not resolved | vibrates |
| 300 | Re | 48 | 48 | 0.03 | 0.0049 ± 0.0001 | 0.39 ± 0.01 | 0 | 0 | 0.1 | not resolved | vibrates |
| 300 | Th | 24 | 24 | 0.05 | 0.0076 ± 0.0002 | 0.60 ± 0.01 | 0 | 0 | 0.1 | not resolved | vibrates |
| 725 | Mn | 72 | 72 | 0.05 | 0.0105 ± 0.0004 | 0.83 ± 0.03 | 0 | 0 | 0.1 | not resolved | vibrates |
| 725 | Re | 48 | 48 | 0.06 | 0.0131 ± 0.0006 | 1.03 ± 0.05 | 0 | 0 | 0.2 | not resolved | vibrates |
| 725 | Th | 24 | 24 | 0.08 | 0.0209 ± 0.0010 | 1.65 ± 0.08 | 0 | 0 | 0.2 | not resolved | vibrates |
| 1150 | Mn | 72 | 72 | 0.04 | 0.0190 ± 0.0005 | 1.50 ± 0.04 | 0 | 0 | 0.1 | not resolved | vibrates |
| 1150 | Re | 48 | 48 | 0.04 | 0.0215 ± 0.0008 | 1.70 ± 0.06 | 0 | 0 | 0.2 | not resolved | vibrates |
| 1150 | Th | 24 | 24 | 0.07 | 0.0311 ± 0.0014 | 2.45 ± 0.11 | 0 | 0 | 0.2 | not resolved | vibrates |
| 1575 | Mn | 72 | 72 | 0.05 | 0.0265 ± 0.0013 | 2.09 ± 0.11 | 0 | 0 | 0.2 | not resolved | vibrates |
| 1575 | Re | 48 | 48 | 0.07 | 0.0335 ± 0.0020 | 2.64 ± 0.16 | 0 | 0 | 0.3 | not resolved | vibrates |
| 1575 | Th | 24 | 24 | 0.09 | 0.0511 ± 0.0035 | 4.04 ± 0.28 | 0 | 0 | 0.2 | not resolved | vibrates |
| 2000 | Mn | 72 | 72 | 0.05 | 0.0387 ± 0.0013 | 3.06 ± 0.10 | 0 | 0 | 0.2 | not resolved | vibrates |
| 2000 | Re | 48 | 48 | 0.06 | 0.0441 ± 0.0017 | 3.48 ± 0.13 | 0 | 0 | 0.5 | not resolved | vibrates |
| 2000 | Th | 24 | 24 | 0.17 | 0.0635 ± 0.0028 | 5.01 ± 0.22 | 0 | 0 | 0.4 | not resolved | vibrates |

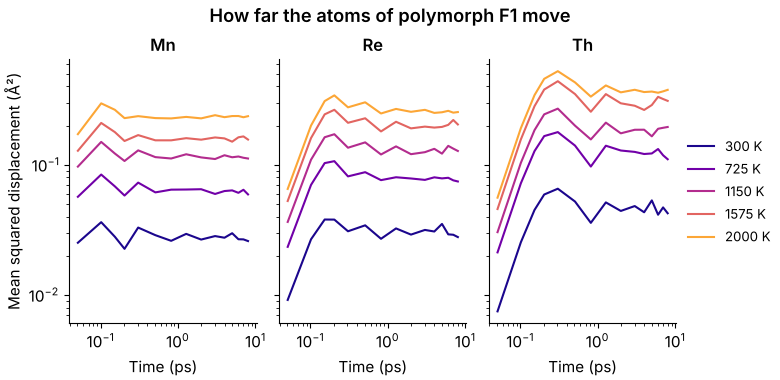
Each element's mean squared displacement against time in polymorph F1, with no defects put in. A level line is bounded motion, such as vibration or a group's turning, and one that keeps rising is hopping, diffusion or the sliding of layers or chains.

## Radial distributions

g(r) is the density of one element's atoms at a distance r from another's, over their mean density. It was gathered in the mean cell in steps of 0.05 Å, and is printed in steps of 0.1 Å from the first that isn't empty.

At 300 K:

| r (Å) | Mn–Mn | Mn–Re | Mn–Th | Re–Re | Re–Th | Th–Th |
| --- | --- | --- | --- | --- | --- | --- |
| 2.05 | 0.02 | 0 | 0 | 0 | 0 | 0 |
| 2.15 | 0.63 | 0 | 0 | 0 | 0 | 0 |
| 2.25 | 4.69 | 0 | 0 | 0 | 0 | 0 |
| 2.35 | 8.31 | 0.03 | 0 | 0.01 | 0 | 0 |
| 2.45 | 6.24 | 0.60 | 0 | 0.16 | 0 | 0 |
| 2.55 | 3.52 | 3.54 | 0 | 0.94 | 0 | 0 |
| 2.65 | 1.57 | 7.84 | 0.03 | 2.38 | 0 | 0 |
| 2.75 | 0.37 | 8.71 | 0.20 | 4.50 | 0 | 0 |
| 2.85 | 0.06 | 4.46 | 0.50 | 4.08 | 0.39 | 0 |
| 2.95 | 0 | 1.16 | 0.71 | 1.18 | 2.53 | 0 |
| 3.05 | 0 | 0.15 | 1.04 | 0.22 | 4.70 | 0 |
| 3.15 | 0 | 0.01 | 1.74 | 0.38 | 4.87 | 0 |
| 3.25 | 0 | 0 | 1.78 | 0.43 | 3.65 | 0.43 |
| 3.35 | 0 | 0 | 0.81 | 0.23 | 2.52 | 2.53 |
| 3.45 | 0 | 0 | 0.56 | 0.05 | 1.82 | 4.84 |
| 3.55 | 0 | 0 | 0.47 | 0.01 | 0.74 | 5.11 |
| 3.65 | 0 | 0 | 0.26 | 0 | 0.12 | 6.00 |
| 3.75 | 0.02 | 0.01 | 0.13 | 0 | 0.01 | 6.97 |
| 3.85 | 0.43 | 0.06 | 0.02 | 0 | 0 | 5.31 |
| 3.95 | 2.75 | 0.28 | 0 | 0 | 0 | 2.18 |
| 4.05 | 5.18 | 0.99 | 0 | 0 | 0.01 | 0.69 |
| 4.15 | 4.03 | 2.46 | 0 | 0.04 | 0.07 | 0.10 |
| 4.25 | 1.68 | 3.81 | 0.01 | 0.15 | 0.17 | 0.06 |
| 4.35 | 0.42 | 3.43 | 0.06 | 0.66 | 0.30 | 0.11 |
| 4.45 | 0.19 | 1.76 | 0.39 | 2.50 | 0.37 | 0.60 |

At 725 K:

| r (Å) | Mn–Mn | Mn–Re | Mn–Th | Re–Re | Re–Th | Th–Th |
| --- | --- | --- | --- | --- | --- | --- |
| 2.05 | 0.15 | 0 | 0 | 0 | 0 | 0 |
| 2.15 | 1.15 | 0 | 0 | 0 | 0 | 0 |
| 2.25 | 4.34 | 0.04 | 0 | 0 | 0 | 0 |
| 2.35 | 7.10 | 0.22 | 0 | 0.05 | 0 | 0 |
| 2.45 | 6.11 | 1.25 | 0 | 0.29 | 0 | 0 |
| 2.55 | 3.72 | 3.89 | 0.03 | 1.28 | 0.02 | 0 |
| 2.65 | 1.79 | 6.41 | 0.13 | 2.40 | 0.04 | 0 |
| 2.75 | 0.79 | 7.05 | 0.31 | 3.65 | 0.26 | 0 |
| 2.85 | 0.24 | 4.65 | 0.59 | 3.19 | 1.18 | 0 |
| 2.95 | 0.04 | 2.15 | 0.78 | 1.82 | 2.49 | 0 |
| 3.05 | 0 | 0.68 | 1.15 | 0.80 | 3.83 | 0.08 |
| 3.15 | 0 | 0.18 | 1.50 | 0.29 | 3.74 | 0.28 |
| 3.25 | 0 | 0.03 | 1.34 | 0.28 | 3.61 | 1.02 |
| 3.35 | 0 | 0 | 1.06 | 0.24 | 2.94 | 2.30 |
| 3.45 | 0 | 0 | 0.66 | 0.20 | 1.62 | 4.72 |
| 3.55 | 0 | 0 | 0.44 | 0.06 | 1.07 | 5.06 |
| 3.65 | 0.01 | 0.01 | 0.26 | 0.02 | 0.41 | 5.44 |
| 3.75 | 0.18 | 0.03 | 0.09 | 0 | 0.13 | 4.99 |
| 3.85 | 0.88 | 0.13 | 0.04 | 0.01 | 0.09 | 4.28 |
| 3.95 | 2.45 | 0.44 | 0.02 | 0.01 | 0.02 | 2.85 |
| 4.05 | 3.76 | 1.16 | 0.01 | 0.05 | 0.06 | 1.65 |
| 4.15 | 3.65 | 2.15 | 0.02 | 0.14 | 0.09 | 1.17 |
| 4.25 | 2.23 | 2.99 | 0.07 | 0.37 | 0.13 | 0.66 |
| 4.35 | 1.07 | 3.02 | 0.24 | 1.08 | 0.20 | 0.59 |
| 4.45 | 0.61 | 2.05 | 0.41 | 2.19 | 0.25 | 0.85 |
| 4.55 | 1.25 | 1.15 | 0.82 | 3.20 | 0.22 | 1.14 |

At 1150 K:

| r (Å) | Mn–Mn | Mn–Re | Mn–Th | Re–Re | Re–Th | Th–Th |
| --- | --- | --- | --- | --- | --- | --- |
| 1.85 | 0.02 | 0 | 0 | 0 | 0 | 0 |
| 1.95 | 0.02 | 0 | 0 | 0 | 0 | 0 |
| 2.05 | 0.37 | 0 | 0 | 0 | 0 | 0 |
| 2.15 | 1.79 | 0.01 | 0 | 0 | 0 | 0 |
| 2.25 | 4.15 | 0.10 | 0 | 0 | 0 | 0 |
| 2.35 | 5.77 | 0.51 | 0.01 | 0.10 | 0 | 0 |
| 2.45 | 5.46 | 1.68 | 0.01 | 0.52 | 0 | 0 |
| 2.55 | 4.00 | 3.86 | 0.01 | 1.43 | 0.01 | 0 |
| 2.65 | 2.08 | 5.50 | 0.09 | 2.30 | 0.17 | 0 |
| 2.75 | 1.12 | 5.82 | 0.30 | 3.19 | 0.51 | 0 |
| 2.85 | 0.44 | 4.62 | 0.59 | 2.51 | 1.38 | 0 |
| 2.95 | 0.18 | 2.58 | 0.88 | 2.01 | 2.70 | 0.03 |
| 3.05 | 0.07 | 1.22 | 1.21 | 1.13 | 3.38 | 0.06 |
| 3.15 | 0.01 | 0.47 | 1.33 | 0.59 | 3.38 | 0.52 |
| 3.25 | 0.01 | 0.20 | 1.14 | 0.22 | 3.48 | 1.43 |
| 3.35 | 0 | 0.03 | 1.02 | 0.25 | 2.39 | 2.57 |
| 3.45 | 0 | 0.01 | 0.68 | 0.18 | 1.90 | 4.09 |
| 3.55 | 0.03 | 0.01 | 0.45 | 0.09 | 1.16 | 4.93 |
| 3.65 | 0.12 | 0.02 | 0.29 | 0.06 | 0.66 | 5.16 |
| 3.75 | 0.48 | 0.07 | 0.15 | 0.03 | 0.29 | 5.06 |
| 3.85 | 1.13 | 0.23 | 0.14 | 0.02 | 0.16 | 4.05 |
| 3.95 | 2.11 | 0.54 | 0.05 | 0.03 | 0.08 | 3.03 |
| 4.05 | 2.90 | 1.15 | 0.05 | 0.05 | 0.10 | 1.75 |
| 4.15 | 3.00 | 1.96 | 0.03 | 0.19 | 0.14 | 1.26 |
| 4.25 | 2.44 | 2.60 | 0.08 | 0.46 | 0.16 | 0.71 |
| 4.35 | 1.62 | 2.52 | 0.22 | 1.06 | 0.18 | 0.80 |
| 4.45 | 1.12 | 2.06 | 0.42 | 2.12 | 0.24 | 0.95 |
| 4.55 | 1.36 | 1.39 | 0.72 | 2.86 | 0.19 | 0.98 |

At 1575 K:

| r (Å) | Mn–Mn | Mn–Re | Mn–Th | Re–Re | Re–Th | Th–Th |
| --- | --- | --- | --- | --- | --- | --- |
| 1.85 | 0.01 | 0 | 0 | 0 | 0 | 0 |
| 1.95 | 0.07 | 0 | 0 | 0 | 0 | 0 |
| 2.05 | 0.58 | 0.01 | 0 | 0 | 0 | 0 |
| 2.15 | 1.76 | 0.04 | 0 | 0 | 0 | 0 |
| 2.25 | 3.90 | 0.22 | 0.01 | 0.03 | 0 | 0 |
| 2.35 | 5.50 | 0.77 | 0.01 | 0.18 | 0 | 0 |
| 2.45 | 5.31 | 2.04 | 0.04 | 0.73 | 0 | 0 |
| 2.55 | 3.93 | 3.69 | 0.09 | 1.20 | 0.06 | 0 |
| 2.65 | 2.30 | 4.89 | 0.16 | 2.30 | 0.32 | 0 |
| 2.75 | 1.25 | 5.07 | 0.31 | 2.91 | 0.63 | 0 |
| 2.85 | 0.61 | 4.27 | 0.67 | 2.47 | 1.50 | 0.03 |
| 2.95 | 0.25 | 3.00 | 0.93 | 1.95 | 2.54 | 0.18 |
| 3.05 | 0.10 | 1.45 | 1.04 | 1.18 | 3.18 | 0.23 |
| 3.15 | 0.04 | 0.84 | 1.24 | 0.85 | 3.37 | 0.82 |
| 3.25 | 0.02 | 0.33 | 0.96 | 0.37 | 2.68 | 1.50 |
| 3.35 | 0.01 | 0.12 | 0.83 | 0.22 | 2.26 | 2.33 |
| 3.45 | 0.02 | 0.05 | 0.73 | 0.15 | 1.75 | 3.42 |
| 3.55 | 0.04 | 0.02 | 0.53 | 0.10 | 1.29 | 4.68 |
| 3.65 | 0.20 | 0.04 | 0.37 | 0.05 | 0.81 | 4.63 |
| 3.75 | 0.54 | 0.09 | 0.25 | 0.06 | 0.61 | 4.54 |
| 3.85 | 1.17 | 0.27 | 0.15 | 0.02 | 0.33 | 3.86 |
| 3.95 | 1.96 | 0.59 | 0.10 | 0.06 | 0.26 | 3.03 |
| 4.05 | 2.60 | 1.20 | 0.08 | 0.12 | 0.15 | 2.16 |
| 4.15 | 2.63 | 1.82 | 0.08 | 0.32 | 0.15 | 1.86 |
| 4.25 | 2.41 | 2.26 | 0.13 | 0.57 | 0.10 | 1.14 |
| 4.35 | 1.80 | 2.30 | 0.29 | 1.17 | 0.15 | 1.01 |
| 4.45 | 1.45 | 2.12 | 0.54 | 1.76 | 0.23 | 0.92 |
| 4.55 | 1.42 | 1.54 | 0.67 | 2.53 | 0.20 | 0.89 |

At 2000 K:

| r (Å) | Mn–Mn | Mn–Re | Mn–Th | Re–Re | Re–Th | Th–Th |
| --- | --- | --- | --- | --- | --- | --- |
| 1.85 | 0.03 | 0 | 0 | 0 | 0 | 0 |
| 1.95 | 0.15 | 0 | 0 | 0 | 0 | 0 |
| 2.05 | 0.75 | 0.01 | 0 | 0 | 0 | 0 |
| 2.15 | 2.11 | 0.08 | 0 | 0.01 | 0 | 0 |
| 2.25 | 3.63 | 0.34 | 0 | 0.09 | 0 | 0 |
| 2.35 | 4.85 | 1.12 | 0.01 | 0.24 | 0.01 | 0 |
| 2.45 | 4.65 | 2.05 | 0.02 | 0.73 | 0.03 | 0 |
| 2.55 | 4.04 | 3.37 | 0.10 | 1.31 | 0.07 | 0 |
| 2.65 | 2.40 | 4.45 | 0.19 | 2.06 | 0.49 | 0 |
| 2.75 | 1.44 | 4.54 | 0.41 | 2.64 | 0.91 | 0 |
| 2.85 | 0.84 | 3.92 | 0.56 | 2.17 | 1.87 | 0 |
| 2.95 | 0.46 | 2.91 | 0.80 | 1.82 | 2.33 | 0.31 |
| 3.05 | 0.21 | 1.94 | 1.00 | 1.41 | 2.46 | 0.38 |
| 3.15 | 0.09 | 1.11 | 0.91 | 0.96 | 2.67 | 0.94 |
| 3.25 | 0.06 | 0.52 | 1.03 | 0.44 | 2.81 | 1.75 |
| 3.35 | 0.02 | 0.30 | 0.91 | 0.30 | 2.49 | 2.64 |
| 3.45 | 0.06 | 0.16 | 0.72 | 0.24 | 1.87 | 3.43 |
| 3.55 | 0.15 | 0.07 | 0.57 | 0.13 | 1.30 | 4.43 |
| 3.65 | 0.32 | 0.10 | 0.42 | 0.09 | 1.03 | 3.87 |
| 3.75 | 0.71 | 0.16 | 0.27 | 0.10 | 0.60 | 4.47 |
| 3.85 | 1.16 | 0.33 | 0.22 | 0.05 | 0.49 | 3.79 |
| 3.95 | 1.71 | 0.64 | 0.16 | 0.09 | 0.28 | 3.03 |
| 4.05 | 2.22 | 1.06 | 0.12 | 0.16 | 0.22 | 2.45 |
| 4.15 | 2.40 | 1.58 | 0.12 | 0.35 | 0.17 | 1.88 |
| 4.25 | 2.22 | 1.97 | 0.23 | 0.53 | 0.16 | 1.31 |
| 4.35 | 1.90 | 2.10 | 0.24 | 1.07 | 0.21 | 1.07 |
| 4.45 | 1.64 | 2.05 | 0.40 | 1.63 | 0.22 | 1.03 |
| 4.55 | 1.64 | 1.52 | 0.60 | 2.14 | 0.21 | 0.93 |

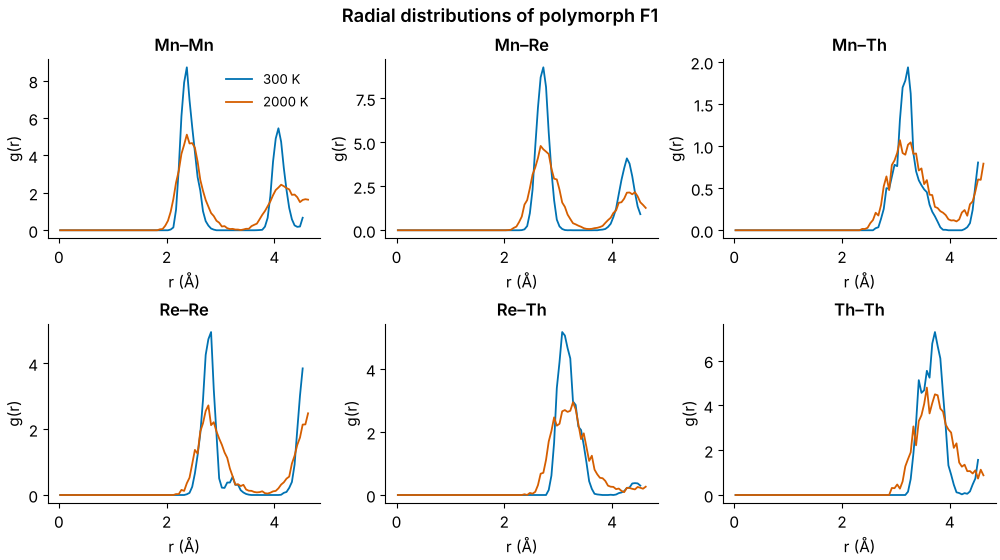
The radial distribution of each pair of elements in polymorph F1, at 300 and 2000 K.

The number of neighbours is the integral of 4πr²ρ g(r) out to the minimum after the first peak, on the finer steps. A peak under 0.8 doesn't count, and a pair is left out unless g(r), smoothed, then falls to under 1 and under 0.6 of the peak within the range gathered.

| T (K) | Pair | Peak (Å) | Height | Minimum (Å) | Of the second round the first | Of the first round the second |
| --- | --- | --- | --- | --- | --- | --- |
| 300 | Mn–Mn | 2.38 | 8.7 | 3.05 | 5.78 | 5.78 |
| 725 | Mn–Mn | 2.38 | 7.3 | 3.20 | 5.78 | 5.78 |
| 1150 | Mn–Mn | 2.43 | 6.2 | 3.40 | 5.78 | 5.78 |
| 1575 | Mn–Mn | 2.43 | 5.6 | 3.35 | 5.78 | 5.78 |
| 2000 | Mn–Mn | 2.38 | 5.1 | 3.40 | 5.78 | 5.78 |
| 300 | Mn–Re | 2.73 | 9.3 | 3.40 | 5.11 | 7.67 |
| 725 | Mn–Re | 2.73 | 7.4 | 3.50 | 5.11 | 7.67 |
| 1150 | Mn–Re | 2.73 | 5.9 | 3.50 | 5.11 | 7.67 |
| 1575 | Mn–Re | 2.73 | 5.2 | 3.60 | 5.12 | 7.67 |
| 2000 | Mn–Re | 2.68 | 4.8 | 3.60 | 5.11 | 7.67 |
| 300 | Mn–Th | 3.23 | 1.9 | 4.10 | 1.11 | 3.33 |
| 725 | Mn–Th | 3.12 | 1.5 | 4.10 | 1.11 | 3.33 |
| 1150 | Mn–Th | 3.12 | 1.4 | 4.15 | 1.12 | 3.35 |
| 1575 | Mn–Th | 3.12 | 1.3 | 4.10 | 1.11 | 3.34 |
| 2000 | Mn–Th | 3.28 | 1.0 | 4.10 | 1.10 | 3.31 |
| 300 | Re–Re | 2.83 | 5.0 | 3.70 | 3.00 | 3.00 |
| 725 | Re–Re | 2.78 | 3.7 | 3.80 | 3.00 | 3.00 |
| 1150 | Re–Re | 2.78 | 3.3 | 3.85 | 3.00 | 3.00 |
| 1575 | Re–Re | 2.78 | 3.1 | 3.90 | 3.00 | 3.00 |
| 2000 | Re–Re | 2.78 | 2.7 | 3.90 | 3.00 | 3.00 |
| 300 | Re–Th | 3.08 | 5.2 | 3.95 | 2.83 | 5.67 |
| 725 | Re–Th | 3.12 | 4.1 | 4.00 | 2.84 | 5.67 |
| 1150 | Re–Th | 3.23 | 3.5 | 4.00 | 2.84 | 5.68 |
| 1575 | Re–Th | 3.12 | 3.5 | 4.25 | 2.89 | 5.79 |
| 2000 | Re–Th | 3.28 | 2.9 | 4.20 | 2.88 | 5.77 |
| 300 | Th–Th | 3.73 | 7.3 | 4.25 | 6.00 | 6.00 |
| 725 | Th–Th | 3.62 | 5.7 | 4.35 | 6.14 | 6.14 |
| 1150 | Th–Th | 3.58 | 5.5 | 4.30 | 6.03 | 6.03 |

## Vibrational spectra

Each element's spectrum is the power of the Fourier transform of its velocities, in overlapping windows of 4 ps, with the frequencies corrected for the time step. For comparison the 432 harmonic modes of the same box were found at 0 K by finite displacements, up to 10.7 THz, and none is imaginary beyond 0.3i THz. The difference between the two is from expansion and anharmonic motion.

The spectrum of Mn in 1/THz, smoothed by a Gaussian of σ = 0.15 THz, up to 12.1 THz and without the empty rows:

| THz | Harmonic | 300 K | 725 K | 1150 K | 1575 K | 2000 K |
| --- | --- | --- | --- | --- | --- | --- |
| 0.12 | 0.006 | 0.000 | 0.000 | 0.000 | 0.000 | 0.000 |
| 0.38 | 0.001 | 0.000 | 0.000 | 0.000 | 0.000 | 0.001 |
| 0.62 | 0.000 | 0.001 | 0.001 | 0.001 | 0.002 | 0.002 |
| 0.88 | 0.002 | 0.004 | 0.003 | 0.007 | 0.006 | 0.007 |
| 1.12 | 0.008 | 0.008 | 0.006 | 0.011 | 0.010 | 0.011 |
| 1.38 | 0.008 | 0.007 | 0.009 | 0.011 | 0.011 | 0.011 |
| 1.62 | 0.007 | 0.005 | 0.013 | 0.012 | 0.013 | 0.013 |
| 1.88 | 0.010 | 0.007 | 0.016 | 0.014 | 0.018 | 0.020 |
| 2.12 | 0.014 | 0.011 | 0.020 | 0.018 | 0.024 | 0.030 |
| 2.38 | 0.018 | 0.014 | 0.024 | 0.024 | 0.030 | 0.037 |
| 2.62 | 0.022 | 0.020 | 0.027 | 0.031 | 0.037 | 0.045 |
| 2.88 | 0.028 | 0.026 | 0.032 | 0.038 | 0.044 | 0.059 |
| 3.12 | 0.029 | 0.028 | 0.035 | 0.045 | 0.050 | 0.074 |
| 3.38 | 0.039 | 0.038 | 0.041 | 0.064 | 0.068 | 0.100 |
| 3.62 | 0.067 | 0.061 | 0.065 | 0.093 | 0.120 | 0.141 |
| 3.88 | 0.081 | 0.102 | 0.121 | 0.133 | 0.175 | 0.186 |
| 4.12 | 0.144 | 0.178 | 0.191 | 0.180 | 0.195 | 0.208 |
| 4.38 | 0.228 | 0.243 | 0.226 | 0.197 | 0.186 | 0.191 |
| 4.62 | 0.209 | 0.238 | 0.208 | 0.186 | 0.173 | 0.174 |
| 4.88 | 0.177 | 0.193 | 0.185 | 0.184 | 0.180 | 0.178 |
| 5.12 | 0.173 | 0.168 | 0.200 | 0.187 | 0.185 | 0.176 |
| 5.38 | 0.212 | 0.159 | 0.183 | 0.165 | 0.171 | 0.170 |
| 5.62 | 0.162 | 0.148 | 0.141 | 0.135 | 0.153 | 0.161 |
| 5.88 | 0.107 | 0.132 | 0.125 | 0.128 | 0.141 | 0.149 |
| 6.12 | 0.078 | 0.112 | 0.132 | 0.134 | 0.139 | 0.151 |
| 6.38 | 0.101 | 0.116 | 0.141 | 0.138 | 0.151 | 0.162 |
| 6.62 | 0.181 | 0.120 | 0.138 | 0.158 | 0.175 | 0.164 |
| 6.88 | 0.137 | 0.126 | 0.148 | 0.186 | 0.185 | 0.158 |
| 7.12 | 0.158 | 0.165 | 0.174 | 0.194 | 0.173 | 0.154 |
| 7.38 | 0.172 | 0.211 | 0.186 | 0.182 | 0.159 | 0.147 |
| 7.62 | 0.197 | 0.223 | 0.172 | 0.175 | 0.162 | 0.141 |
| 7.88 | 0.215 | 0.182 | 0.163 | 0.171 | 0.152 | 0.123 |
| 8.12 | 0.194 | 0.166 | 0.158 | 0.149 | 0.126 | 0.098 |
| 8.38 | 0.183 | 0.174 | 0.140 | 0.118 | 0.108 | 0.080 |
| 8.62 | 0.145 | 0.134 | 0.112 | 0.079 | 0.080 | 0.064 |
| 8.88 | 0.112 | 0.087 | 0.081 | 0.046 | 0.058 | 0.058 |
| 9.12 | 0.066 | 0.061 | 0.059 | 0.045 | 0.062 | 0.065 |
| 9.38 | 0.042 | 0.043 | 0.059 | 0.063 | 0.068 | 0.067 |
| 9.62 | 0.038 | 0.045 | 0.067 | 0.071 | 0.053 | 0.055 |
| 9.88 | 0.059 | 0.064 | 0.071 | 0.061 | 0.037 | 0.041 |
| 10.12 | 0.072 | 0.073 | 0.055 | 0.053 | 0.028 | 0.027 |
| 10.38 | 0.053 | 0.054 | 0.025 | 0.039 | 0.020 | 0.017 |
| 10.62 | 0.031 | 0.025 | 0.010 | 0.020 | 0.012 | 0.011 |
| 10.88 | 0.008 | 0.008 | 0.006 | 0.009 | 0.007 | 0.008 |
| 11.12 | 0.000 | 0.002 | 0.004 | 0.005 | 0.006 | 0.007 |
| 11.38 | 0.000 | 0.001 | 0.003 | 0.004 | 0.005 | 0.006 |
| 11.62 | 0.000 | 0.001 | 0.002 | 0.003 | 0.004 | 0.005 |
| 11.88 | 0.000 | 0.001 | 0.002 | 0.003 | 0.004 | 0.004 |
| 12.12 | 0.000 | 0.001 | 0.001 | 0.002 | 0.003 | 0.003 |

The spectrum of Re in 1/THz, smoothed by a Gaussian of σ = 0.15 THz, up to 12.1 THz and without the empty rows:

| THz | Harmonic | 300 K | 725 K | 1150 K | 1575 K | 2000 K |
| --- | --- | --- | --- | --- | --- | --- |
| 0.12 | 0.021 | 0.000 | 0.000 | 0.001 | 0.001 | 0.001 |
| 0.38 | 0.002 | 0.002 | 0.002 | 0.002 | 0.004 | 0.005 |
| 0.62 | 0.000 | 0.012 | 0.010 | 0.011 | 0.017 | 0.021 |
| 0.88 | 0.013 | 0.043 | 0.038 | 0.048 | 0.055 | 0.060 |
| 1.12 | 0.062 | 0.077 | 0.068 | 0.086 | 0.091 | 0.096 |
| 1.38 | 0.069 | 0.085 | 0.089 | 0.099 | 0.104 | 0.116 |
| 1.62 | 0.069 | 0.091 | 0.125 | 0.118 | 0.136 | 0.148 |
| 1.88 | 0.116 | 0.124 | 0.162 | 0.145 | 0.190 | 0.194 |
| 2.12 | 0.182 | 0.164 | 0.213 | 0.190 | 0.251 | 0.265 |
| 2.38 | 0.205 | 0.214 | 0.292 | 0.275 | 0.346 | 0.359 |
| 2.62 | 0.305 | 0.342 | 0.384 | 0.399 | 0.443 | 0.451 |
| 2.88 | 0.398 | 0.439 | 0.459 | 0.485 | 0.457 | 0.480 |
| 3.12 | 0.389 | 0.408 | 0.462 | 0.475 | 0.393 | 0.419 |
| 3.38 | 0.424 | 0.367 | 0.383 | 0.414 | 0.334 | 0.345 |
| 3.62 | 0.399 | 0.345 | 0.292 | 0.339 | 0.309 | 0.265 |
| 3.88 | 0.322 | 0.314 | 0.270 | 0.257 | 0.261 | 0.187 |
| 4.12 | 0.287 | 0.287 | 0.246 | 0.178 | 0.167 | 0.132 |
| 4.38 | 0.229 | 0.232 | 0.152 | 0.110 | 0.087 | 0.082 |
| 4.62 | 0.153 | 0.135 | 0.069 | 0.062 | 0.048 | 0.050 |
| 4.88 | 0.074 | 0.058 | 0.037 | 0.039 | 0.033 | 0.037 |
| 5.12 | 0.046 | 0.029 | 0.029 | 0.029 | 0.030 | 0.031 |
| 5.38 | 0.030 | 0.021 | 0.023 | 0.023 | 0.026 | 0.028 |
| 5.62 | 0.018 | 0.019 | 0.018 | 0.018 | 0.021 | 0.025 |
| 5.88 | 0.012 | 0.017 | 0.016 | 0.016 | 0.018 | 0.020 |
| 6.12 | 0.009 | 0.013 | 0.014 | 0.015 | 0.016 | 0.018 |
| 6.38 | 0.009 | 0.011 | 0.014 | 0.015 | 0.017 | 0.020 |
| 6.62 | 0.015 | 0.011 | 0.012 | 0.016 | 0.018 | 0.019 |
| 6.88 | 0.012 | 0.012 | 0.012 | 0.017 | 0.018 | 0.017 |
| 7.12 | 0.013 | 0.014 | 0.014 | 0.017 | 0.017 | 0.016 |
| 7.38 | 0.012 | 0.017 | 0.015 | 0.017 | 0.015 | 0.015 |
| 7.62 | 0.015 | 0.019 | 0.015 | 0.016 | 0.015 | 0.014 |
| 7.88 | 0.017 | 0.017 | 0.014 | 0.016 | 0.014 | 0.012 |
| 8.12 | 0.018 | 0.017 | 0.014 | 0.013 | 0.010 | 0.008 |
| 8.38 | 0.019 | 0.017 | 0.011 | 0.008 | 0.007 | 0.006 |
| 8.62 | 0.012 | 0.011 | 0.006 | 0.005 | 0.004 | 0.005 |
| 8.88 | 0.005 | 0.004 | 0.003 | 0.003 | 0.003 | 0.004 |
| 9.12 | 0.001 | 0.002 | 0.002 | 0.002 | 0.002 | 0.003 |
| 9.38 | 0.000 | 0.001 | 0.001 | 0.002 | 0.002 | 0.003 |
| 9.62 | 0.000 | 0.001 | 0.001 | 0.002 | 0.002 | 0.002 |
| 9.88 | 0.001 | 0.001 | 0.001 | 0.001 | 0.001 | 0.002 |
| 10.12 | 0.001 | 0.001 | 0.001 | 0.001 | 0.001 | 0.002 |
| 10.38 | 0.000 | 0.001 | 0.001 | 0.001 | 0.001 | 0.001 |
| 10.62 | 0.000 | 0.000 | 0.000 | 0.001 | 0.001 | 0.001 |
| 10.88 | 0.000 | 0.000 | 0.000 | 0.001 | 0.001 | 0.001 |
| 11.12 | 0.000 | 0.000 | 0.000 | 0.001 | 0.001 | 0.001 |
| 11.38 | 0.000 | 0.000 | 0.000 | 0.001 | 0.001 | 0.001 |
| 11.62 | 0.000 | 0.000 | 0.000 | 0.000 | 0.001 | 0.001 |
| 11.88 | 0.000 | 0.000 | 0.000 | 0.000 | 0.001 | 0.001 |

The spectrum of Th in 1/THz, smoothed by a Gaussian of σ = 0.15 THz, up to 12.1 THz and without the empty rows:

| THz | Harmonic | 300 K | 725 K | 1150 K | 1575 K | 2000 K |
| --- | --- | --- | --- | --- | --- | --- |
| 0.12 | 0.026 | 0.000 | 0.001 | 0.001 | 0.001 | 0.002 |
| 0.38 | 0.002 | 0.003 | 0.003 | 0.004 | 0.006 | 0.010 |
| 0.62 | 0.001 | 0.026 | 0.021 | 0.025 | 0.030 | 0.039 |
| 0.88 | 0.035 | 0.122 | 0.099 | 0.121 | 0.128 | 0.130 |
| 1.12 | 0.223 | 0.287 | 0.230 | 0.270 | 0.265 | 0.258 |
| 1.38 | 0.386 | 0.371 | 0.308 | 0.362 | 0.331 | 0.352 |
| 1.62 | 0.367 | 0.370 | 0.355 | 0.409 | 0.423 | 0.421 |
| 1.88 | 0.422 | 0.416 | 0.426 | 0.448 | 0.506 | 0.479 |
| 2.12 | 0.476 | 0.444 | 0.485 | 0.468 | 0.475 | 0.481 |
| 2.38 | 0.461 | 0.442 | 0.506 | 0.451 | 0.439 | 0.445 |
| 2.62 | 0.480 | 0.432 | 0.465 | 0.378 | 0.388 | 0.380 |
| 2.88 | 0.377 | 0.336 | 0.356 | 0.298 | 0.300 | 0.285 |
| 3.12 | 0.214 | 0.200 | 0.232 | 0.224 | 0.213 | 0.210 |
| 3.38 | 0.138 | 0.124 | 0.148 | 0.154 | 0.141 | 0.156 |
| 3.62 | 0.102 | 0.113 | 0.105 | 0.108 | 0.099 | 0.101 |
| 3.88 | 0.083 | 0.101 | 0.079 | 0.079 | 0.071 | 0.064 |
| 4.12 | 0.062 | 0.067 | 0.054 | 0.056 | 0.047 | 0.047 |
| 4.38 | 0.037 | 0.038 | 0.034 | 0.037 | 0.033 | 0.034 |
| 4.62 | 0.022 | 0.024 | 0.021 | 0.023 | 0.024 | 0.024 |
| 4.88 | 0.015 | 0.017 | 0.016 | 0.017 | 0.017 | 0.017 |
| 5.12 | 0.012 | 0.014 | 0.013 | 0.015 | 0.013 | 0.014 |
| 5.38 | 0.011 | 0.012 | 0.010 | 0.012 | 0.010 | 0.011 |
| 5.62 | 0.008 | 0.010 | 0.007 | 0.008 | 0.007 | 0.009 |
| 5.88 | 0.003 | 0.006 | 0.004 | 0.006 | 0.006 | 0.006 |
| 6.12 | 0.002 | 0.004 | 0.004 | 0.005 | 0.005 | 0.005 |
| 6.38 | 0.002 | 0.003 | 0.004 | 0.004 | 0.003 | 0.003 |
| 6.62 | 0.004 | 0.003 | 0.002 | 0.003 | 0.002 | 0.002 |
| 6.88 | 0.002 | 0.002 | 0.001 | 0.002 | 0.002 | 0.002 |
| 7.12 | 0.001 | 0.001 | 0.001 | 0.001 | 0.001 | 0.001 |
| 7.38 | 0.000 | 0.001 | 0.001 | 0.001 | 0.001 | 0.001 |
| 7.62 | 0.000 | 0.001 | 0.001 | 0.001 | 0.001 | 0.001 |
| 7.88 | 0.000 | 0.001 | 0.001 | 0.001 | 0.001 | 0.001 |
| 8.12 | 0.000 | 0.000 | 0.000 | 0.000 | 0.001 | 0.001 |

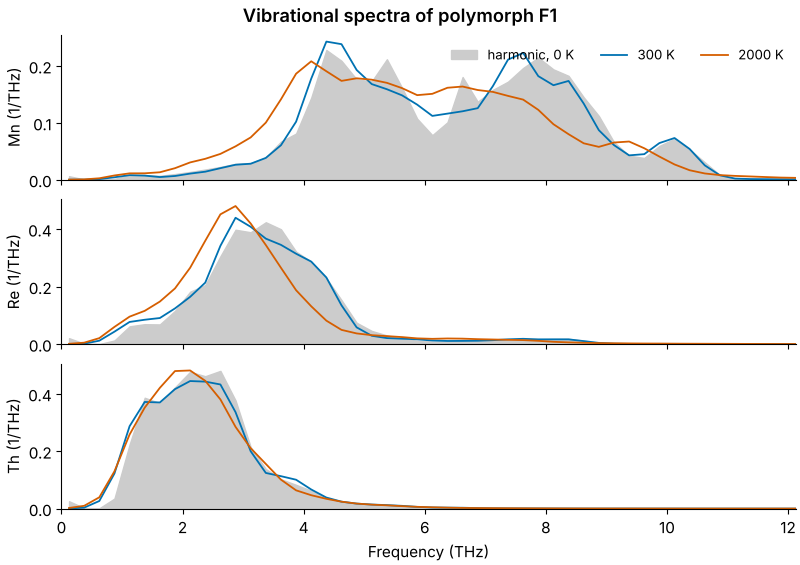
Each element's vibrational spectrum in polymorph F1, from its velocities at 300 and 2000 K, over the harmonic spectrum of the same box at 0 K (grey). Each curve has an area of 1.

Each element's mean frequency is the first moment of its spectrum before smoothing, from 0.2 THz to a quarter above the highest harmonic mode. Broad tails count in it, so it can rise while the peaks fall. The table has it in THz, with the error from the scatter between parts of the run, as a root mean square over the temperatures, and its change from the harmonic one.

| Element | Harmonic | 300 K | 725 K | 1150 K | 1575 K | 2000 K |
| --- | --- | --- | --- | --- | --- | --- |
| Mn | 6.47 | 6.44 ± 0.02 (−0.5%) | 6.29 ± 0.02 (−2.8%) | 6.24 ± 0.02 (−3.5%) | 6.07 ± 0.02 (−6.2%) | 5.90 ± 0.02 (−8.9%) |
| Re | 3.42 | 3.37 ± 0.03 (−1.4%) | 3.22 ± 0.03 (−5.9%) | 3.21 ± 0.03 (−6.2%) | 3.12 ± 0.03 (−8.9%) | 3.07 ± 0.03 (−10.2%) |
| Th | 2.34 | 2.32 ± 0.02 (−0.8%) | 2.35 ± 0.02 (+0.6%) | 2.30 ± 0.02 (−1.4%) | 2.28 ± 0.02 (−2.6%) | 2.27 ± 0.02 (−2.7%) |
